# Inelastic neutron scattering: La2GaCu10Si5Sb6, polymorph F1

La2GaCu10Si5Sb6 is treated as an alloy, with no charges.

The phonons here are calculated in the learned interatomic potential that was used for the structure search.

A neutron that creates a phonon loses that phonon's energy, so the scattering at each momentum transfer Q maps the spectrum. For one mode of angular frequency ω and eigenvector e, the strength is |Σ b·exp(−Q·U·Q/2)·(Q·e)/√m|²·(n + 1)·ħ/(2ω). Σ runs over the primitive cell's N atoms, b is the natural element's coherent scattering length in pymatgen's table, U the atom's mean square displacement, m its mass and n the mode's occupation. The dynamical matrix is taken at Q with the atoms' positions in its phases, so e already holds the phase factor through which the atoms interfere. S(Q, E) is the sum of the strengths in an energy bin, averaged over the directions of Q, and divided by N and by the bin's width. Modes under 0.1 THz are left out.

Polymorph F1's values are those of ordering F1-1 (Cm, 24 atoms) alone. It stands for 100% of the weight at 300 K, which is its own and that of any other orderings that weren't calculated and are assigned to it. It is periodic, so disorder among the sites isn't included.

## Polymorph F1

The phonons are the learned potential's, from a supercell of 2280 atoms. In each of 40 shells of Q, 0.25 1/Å thick, 100 vectors were drawn at random. The table gives S(Q, E) in thousandths of fm² per meV and atom, averaged over ranges of Q in 1/Å. Empty rows are skipped. Below the optical modes the scattering comes from few of the vectors, and is the least sure. Warming fills the low modes, but its thermal factor also weakens every one-phonon line, so the warm spectrum can lie under the cold one at high energies.

| Energy (meV) | 20 K, Q 0 to 2 | 20 K, Q 2 to 4 | 20 K, Q 4 to 6 | 20 K, Q 6 to 8 | 20 K, Q 8 to 10 | 300 K, Q 2 to 10 |
| --- | --- | --- | --- | --- | --- | --- |
| 0.0 to 1.3 | 0.1 | 4.7 | 3.0 | 21.6 | 19.2 | 94.7 |
| 1.3 to 2.6 | 0.2 | 4.1 | 16.3 | 14.6 | 15.1 | 88.1 |
| 2.6 to 3.9 | 0.2 | 7.4 | 20.4 | 40.7 | 41.7 | 134.5 |
| 3.9 to 5.2 | 0.6 | 11.7 | 33.9 | 68.3 | 96.7 | 199.2 |
| 5.2 to 6.5 | 1.3 | 38.7 | 93.1 | 162.6 | 228.9 | 409.5 |
| 6.5 to 7.7 | 1.7 | 43.5 | 104.1 | 193.8 | 283.2 | 410.6 |
| 7.7 to 9.0 | 2.2 | 49.2 | 123.6 | 214.6 | 337.6 | 423.9 |
| 9.0 to 10.3 | 2.6 | 46.2 | 115.2 | 209.5 | 320.4 | 364.0 |
| 10.3 to 11.6 | 2.5 | 46.1 | 112.1 | 196.3 | 308.2 | 317.9 |
| 11.6 to 12.9 | 2.9 | 41.8 | 108.2 | 192.0 | 294.7 | 282.7 |
| 12.9 to 14.2 | 3.6 | 48.9 | 125.9 | 220.7 | 344.7 | 306.8 |
| 14.2 to 15.5 | 3.8 | 46.3 | 116.5 | 208.0 | 324.6 | 269.2 |
| 15.5 to 16.8 | 3.5 | 38.3 | 94.1 | 168.7 | 264.5 | 204.3 |
| 16.8 to 18.1 | 4.9 | 38.1 | 91.9 | 182.3 | 278.5 | 197.0 |
| 18.1 to 19.4 | 4.2 | 32.2 | 80.2 | 147.0 | 229.5 | 158.7 |
| 19.4 to 20.6 | 4.9 | 30.4 | 76.8 | 150.5 | 222.7 | 149.3 |
| 20.6 to 21.9 | 3.9 | 23.1 | 58.6 | 109.9 | 164.2 | 107.1 |
| 21.9 to 23.2 | 3.1 | 14.5 | 38.5 | 70.6 | 115.8 | 70.0 |
| 23.2 to 24.5 | 3.5 | 14.5 | 40.2 | 74.0 | 122.8 | 71.7 |
| 24.5 to 25.8 | 3.1 | 11.6 | 32.4 | 61.1 | 98.3 | 55.5 |
| 25.8 to 27.1 | 2.6 | 9.4 | 27.2 | 51.9 | 81.6 | 45.1 |
| 27.1 to 28.4 | 1.3 | 5.4 | 16.3 | 30.2 | 42.6 | 25.9 |
| 28.4 to 29.7 | 2.3 | 9.0 | 25.7 | 49.5 | 78.5 | 41.5 |
| 29.7 to 31.0 | 0.1 | 0.9 | 2.6 | 4.8 | 7.2 | 4.1 |
| 31.0 to 32.3 | 0.7 | 3.0 | 7.6 | 15.0 | 20.8 | 12.3 |
| 32.3 to 33.5 | 0.6 | 2.9 | 8.6 | 16.6 | 24.3 | 13.5 |
| 33.5 to 34.8 | 0.3 | 1.2 | 3.9 | 6.4 | 10.5 | 5.6 |
| 34.8 to 36.1 | 0.6 | 2.1 | 6.3 | 12.4 | 18.1 | 9.2 |
| 36.1 to 37.4 | 1.0 | 3.1 | 9.5 | 17.9 | 29.7 | 14.1 |
| 37.4 to 38.7 | 1.0 | 3.3 | 10.6 | 20.3 | 32.5 | 16.2 |
| 38.7 to 40.0 | 0.4 | 0.8 | 2.9 | 4.9 | 7.5 | 3.9 |
| 40.0 to 41.3 | 1.1 | 3.8 | 11.9 | 21.8 | 32.1 | 15.5 |
| 41.3 to 42.6 | 1.0 | 2.3 | 8.0 | 16.1 | 24.2 | 11.8 |
| 42.6 to 43.9 | 1.1 | 3.7 | 12.5 | 23.2 | 33.6 | 16.5 |
| 46.4 to 47.7 | 0.1 | 0.8 | 1.9 | 3.7 | 4.0 | 2.4 |
| 47.7 to 49.0 | 0.8 | 2.8 | 7.9 | 16.1 | 23.6 | 11.4 |
| 49.0 to 50.3 | 0.4 | 1.0 | 3.4 | 5.8 | 8.9 | 4.3 |

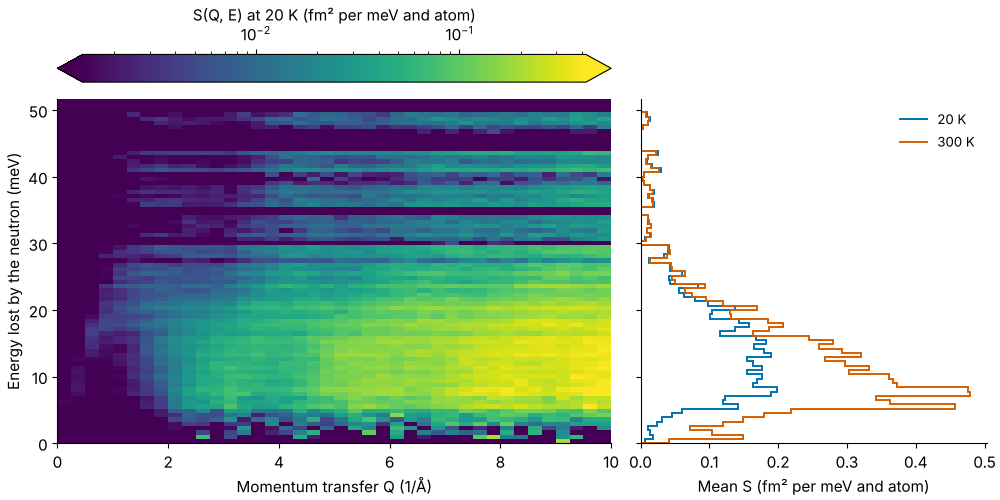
The coherent one-phonon scattering by a powder of F1 at 20 K (left, on a logarithmic scale), and its mean over Q from 2 to 10 1/Å at two temperatures (right). The speckle comes from sampling 100 vectors in each shell of Q.

These are the peaks of the mean spectrum at 20 K. A peak is a bin, 0.65 meV wide, that stands over three combined standard errors above the dip between it and any higher one. The search starts after the first bin that lies wholly above 0.1 THz, and at most the ten highest are listed.

| Energy (meV) | THz | S (fm² per meV and atom) | Standard error of S over ten batches of directions |
| --- | --- | --- | --- |
| 5.5 | 1.33 | 0.1419 | ±0.0035 |
| 8.1 | 1.95 | 0.1986 | ±0.0023 |
| 10.0 | 2.42 | 0.1761 | ±0.0022 |
| 11.3 | 2.73 | 0.1766 | ±0.0033 |
| 13.2 | 3.20 | 0.1902 | ±0.0048 |
| 15.2 | 3.67 | 0.1829 | ±0.0030 |
| 17.7 | 4.29 | 0.1577 | ±0.0026 |
| 20.3 | 4.91 | 0.1370 | ±0.0021 |
| 23.5 | 5.69 | 0.0828 | ±0.0016 |
| 25.5 | 6.16 | 0.0597 | ±0.0012 |

## Limits

The bars cover the sampling alone. Incoherent scattering, absorption, scattering by several phonons and the modes' widths are left out, as is which Q and E an instrument can reach.
